# Phonon polaritons: Mn3VSb3O13, polymorph F3

The nominal charges in Mn3VSb3O13 are Mn +2, V +5, Sb +5 and O -2.

The state of this polymorph that was run is F3-1.

The modes are from r²SCAN+rVV10 with a Hubbard U of 4.57 eV on Mn and 5.28 eV on V, and the response to a field from HSE06, in our DFT code. The log of the vibrations tells of the spins and the U.

Light and a polar vibration of the same frequency mix into a phonon polariton. Its wave vector is k = 2πν√ε(ν), where ε(ν) is ε∞ plus each mode's S/(ν₀² − ν²). The strengths S follow from the Born charges and the modes, and are printed in the log of the infrared spectrum.

With ε∞ of 4.329, 4.191 and 4.248 along x, y and z, and without damping, these give the following. A dash marks a negative permittivity, at which no wave travels. Only the diagonal is used, which is approximate in a crystal of this low symmetry.

| cm⁻¹ | ε xx | ε yy | ε zz | k/2π along x, y, z's fields (cm⁻¹) |
| --- | --- | --- | --- | --- |
| 15.4 | 12.23 | 12.05 | 12.25 | 54 53 54 |
| 30.4 | 12.38 | 12.13 | 12.37 | 107 106 107 |
| 45.4 | 12.66 | 12.27 | 12.59 | 162 159 161 |
| 60.4 | 13.18 | 12.47 | 12.98 | 219 213 218 |
| 75.4 | 14.39 | 12.77 | 13.79 | 286 269 280 |
| 90.4 | 24.32 | 13.22 | 19.41 | 446 329 398 |
| 105.4 | 11.07 | 13.89 | 12.73 | 351 393 376 |
| 120.4 | -76.80 | 13.79 | -63.04 | – 447 – |
| 135.4 | 12.01 | 17.72 | 13.94 | 469 570 506 |
| 150.4 | 14.91 | 28.97 | 21.07 | 581 809 690 |
| 165.4 | 31.53 | 29.98 | 7.37 | 929 906 449 |
| 180.4 | 14.04 | 10.37 | 11.76 | 676 581 619 |
| 195.4 | 34.92 | 17.23 | 20.31 | 1155 811 881 |
| 210.4 | 15.39 | 22.76 | 2.67 | 825 1004 344 |
| 225.4 | 15.16 | 23.06 | 18.76 | 878 1082 976 |
| 240.4 | 7.58 | 3.00 | 10.75 | 662 416 788 |
| 255.4 | 14.99 | 10.79 | 22.50 | 989 839 1212 |
| 270.4 | 0.10 | 14.64 | 53.18 | 84 1035 1972 |
| 285.4 | 10.98 | 18.30 | -1.34 | 946 1221 – |
| 300.4 | -120.26 | -6.15 | -21.19 | – – – |
| 315.4 | 9.24 | 27.35 | 36.72 | 959 1650 1911 |
| 330.4 | 3.36 | -15.53 | -17.64 | 605 – – |
| 345.4 | -1.55 | 8.12 | -7.56 | – 985 – |
| 360.4 | 7.41 | 49.87 | 0.61 | 981 2545 281 |
| 375.4 | 13.50 | 13.31 | 4.80 | 1379 1370 822 |
| 390.4 | 5.26 | 44.66 | 6.31 | 895 2609 981 |
| 405.4 | 1.30 | 122.55 | 8.96 | 462 4488 1214 |
| 420.4 | 5.14 | -7.95 | 11.31 | 953 – 1414 |
| 435.4 | 12.70 | 23.95 | 20.48 | 1551 2131 1971 |
| 450.4 | 8.78 | -4.09 | 16.13 | 1335 – 1809 |
| 465.4 | 6.79 | 12.26 | 4.32 | 1213 1630 967 |
| 480.4 | 7.21 | 10.09 | 16.85 | 1290 1526 1972 |
| 495.4 | 13.61 | -24.14 | 10.14 | 1828 – 1577 |
| 510.4 | 3.89 | -6.77 | -41.75 | 1006 – – |
| 525.4 | -19.85 | -84.87 | -163.26 | – – – |
| 540.4 | -8.68 | -6.14 | 13.49 | – – 1985 |
| 555.4 | 3.92 | -3.24 | -11.77 | 1100 – – |
| 570.4 | 52.59 | 3.69 | 2.50 | 4137 1096 902 |
| 585.4 | -17.68 | 1.12 | -3.93 | – 621 – |
| 600.4 | -1.30 | 23.31 | 1.62 | – 2899 765 |
| 615.4 | 7.30 | -1.10 | 13.17 | 1663 – 2233 |
| 630.4 | 6.59 | 7.59 | 17.59 | 1619 1737 2644 |
| 645.4 | 14.57 | 2.54 | -3.54 | 2464 1029 – |
| 660.4 | -3.38 | -1.58 | -0.73 | – – – |
| 675.4 | -2.92 | -2.77 | 1.54 | – – 837 |
| 690.4 | -0.63 | -0.97 | 3.15 | – – 1225 |
| 705.4 | -5.45 | -11.90 | -214.56 | – – – |
| 720.4 | 1.11 | 0.21 | -6.77 | 760 332 – |
| 735.4 | 3.79 | 0.81 | -1.46 | 1431 662 – |
| 750.4 | -12.60 | 0.41 | -3.83 | – 483 – |
| 765.4 | 3.05 | 1.52 | -0.11 | 1336 945 – |
| 780.4 | -3.28 | 0.70 | 0.32 | – 652 445 |
| 795.4 | 0.82 | 1.38 | 0.94 | 721 936 770 |
| 810.4 | 1.97 | 1.63 | 1.37 | 1138 1035 947 |
| 825.4 | 2.89 | 1.81 | 1.77 | 1404 1112 1098 |
| 840.4 | 4.09 | 1.97 | 2.26 | 1700 1180 1262 |
| 855.4 | 6.85 | 2.13 | 3.20 | 2238 1249 1530 |
| 870.4 | 88.08 | 3.24 | 27.76 | 8169 1566 4586 |
| 885.4 | -3.82 | 2.21 | 0.19 | – 1316 385 |
| 900.4 | -0.64 | 2.34 | 1.23 | – 1377 999 |
| 915.4 | 0.46 | 2.44 | 1.64 | 619 1429 1172 |
| 930.4 | 1.05 | 2.52 | 1.89 | 952 1477 1278 |
| 945.4 | 1.43 | 2.60 | 2.07 | 1131 1523 1360 |
| 960.4 | 1.71 | 2.66 | 2.21 | 1256 1568 1428 |
| 975.4 | 1.93 | 2.73 | 2.33 | 1354 1611 1490 |
| 990.4 | 2.10 | 2.79 | 2.44 | 1436 1653 1546 |
| 1005.4 | 2.25 | 2.84 | 2.53 | 1508 1695 1599 |
| 1020.4 | 2.38 | 2.89 | 2.61 | 1573 1736 1649 |
| 1035.4 | 2.49 | 2.94 | 2.68 | 1633 1776 1697 |
| 1050.4 | 2.59 | 2.99 | 2.75 | 1689 1815 1743 |
| 1065.4 | 2.67 | 3.03 | 2.82 | 1742 1854 1788 |
| 1080.4 | 2.75 | 3.07 | 2.87 | 1792 1893 1831 |
| 1095.4 | 2.82 | 3.11 | 2.93 | 1840 1931 1874 |
| 1110.4 | 2.89 | 3.14 | 2.98 | 1887 1968 1916 |
| 1125.4 | 2.95 | 3.18 | 3.02 | 1932 2006 1957 |
| 1140.4 | 3.00 | 3.21 | 3.07 | 1977 2043 1997 |

Where some of the whole tensor's principal values are negative and others positive the crystal is hyperbolic, and guides light on cones. These are the ranges over which the number of negative values stays the same, leaving out those narrower than 3 cm⁻¹:

| From (cm⁻¹) | To (cm⁻¹) | Signs |
| --- | --- | --- |
| 94 | 98 | one principal value negative |
| 120 | 124 | one principal value negative |
| 157 | 165 | one principal value negative |
| 167 | 172 | one principal value negative |
| 217 | 225 | one principal value negative |
| 230 | 234 | one principal value negative |
| 269 | 274 | one principal value negative |
| 275 | 281 | one principal value negative |
| 282 | 287 | one principal value negative |
| 300 | 309 | one principal value negative |
| 328 | 334 | two negative |
| 334 | 341 | one principal value negative |
| 341 | 356 | one principal value negative |
| 357 | 360 | one principal value negative |
| 363 | 376 | one principal value negative |
| 385 | 392 | one principal value negative |
| 392 | 396 | two negative |
| 396 | 406 | one principal value negative |
| 410 | 429 | one principal value negative |
| 439 | 443 | one principal value negative |
| 446 | 455 | one principal value negative |
| 456 | 466 | one principal value negative |
| 473 | 480 | one principal value negative |
| 488 | 507 | one principal value negative |
| 507 | 519 | two negative |
| 525 | 531 | two negative |
| 537 | 546 | two negative |
| 547 | 569 | two negative |
| 569 | 573 | one principal value negative |
| 573 | 579 | two negative |
| 583 | 603 | one principal value negative |
| 603 | 618 | two negative |
| 620 | 627 | two negative |
| 627 | 632 | one principal value negative |
| 632 | 648 | two negative |
| 648 | 655 | all three negative |
| 655 | 668 | two negative |
| 668 | 672 | one principal value negative |
| 672 | 688 | two negative |
| 692 | 705 | one principal value negative |
| 707 | 717 | one principal value negative |
| 719 | 748 | one principal value negative |
| 749 | 757 | two negative |
| 757 | 770 | one principal value negative |
| 775 | 791 | one principal value negative |
| 872 | 917 | one principal value negative |

A flat face binds a surface polariton near where ε rises through −1, and a small sphere resonates where it rises through −2. Taking each axis as if it were isotropic, and leaving out crossings that lie within 1 cm⁻¹ of a mode with strength along that axis:

| Axis | ε = −1 (cm⁻¹) | ε = −2 (cm⁻¹) |
| --- | --- | --- |
| x | 96, 122, 169, 221, 232, 270, 279, 306, 322, 329, 346, 358, 364, 390, 402, 440, 445, 458, 475, 509, 522, 543, 551, 577, 601, 607, 627, 638, 667, 681, 718, 756, 785, 897 | 96, 122, 169, 221, 231, 270, 279, 306, 322, 329, 345, 358, 364, 390, 401, 440, 445, 458, 474, 509, 522, 543, 550, 577, 600, 606, 627, 637, 664, 677, 754, 782, 891 |
| y | 160, 170, 220, 232, 292, 325, 333, 342, 369, 387, 396, 425, 453, 478, 530, 534, 543, 563, 577, 581, 615, 626, 642, 663, 682, 708, 776 | 160, 170, 220, 231, 292, 325, 333, 342, 369, 387, 396, 424, 442, 452, 478, 519, 530, 534, 543, 559, 576, 581, 614, 625, 641, 658, 677, 707, 776 |
| z | 95, 121, 161, 286, 326, 336, 351, 359, 447, 462, 492, 518, 522, 568, 576, 592, 626, 659, 715, 738, 756, 880 | 95, 121, 161, 285, 326, 336, 350, 358, 447, 462, 492, 518, 522, 532, 567, 576, 589, 626, 654, 714, 732, 752, 878 |

With a break of under 0.5 cm⁻¹ taken as none, the widest band in which ε is under −1 is 871.4–897.3 cm⁻¹ along x, 487.8–520.5 cm⁻¹ along y and 546.1–568.1 cm⁻¹ along z. Such a band can end within 1 cm⁻¹ of a mode, and so at a crossing that the table leaves out.

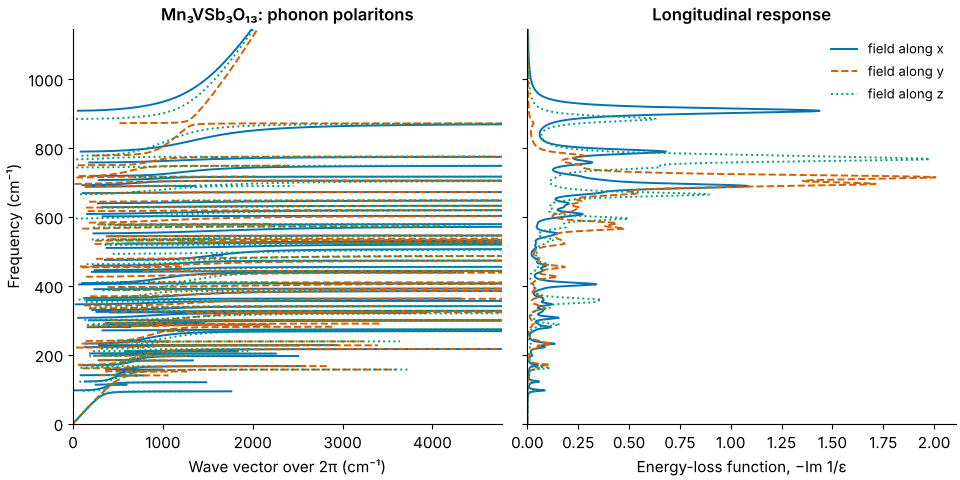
Left: the dispersion of light in polymorph F3 of Mn3VSb3O13, without damping, for a field along each Cartesian axis. No wave travels where a curve is missing. Right: the energy-loss function with the assumed widths, which peaks at the longitudinal frequencies.

The widest ranges over which it is hyperbolic without a break, on a grid with steps of 0.19 cm⁻¹, are 655–770, 581–648 and 488–546 cm⁻¹.
